# Ion migration: ErAs3O9, polymorph S2

The nominal charges in ErAs3O9 are Er +3, As +5 and O -2.

Barriers to a vacancy's hops by the climbing-image nudged elastic band, in a learned interatomic potential that is given the cell's charge. It asks whether any ion moves easily enough to conduct. Only single vacancies are followed. Interstitials, the cost of making a vacancy, its trapping by dopants, grain boundaries and electronic conduction are left out, and the nuclei are classical. No run with vacancies was made. No barrier was checked in DFT.

## The cell

The hops below are between the numbered atoms of the cell as the potential relaxed it.

Relaxed again in the learned potential, the cell has 26 atoms, with a = 4.898, b = 8.313 and c = 8.313 Å, α = 120.0°, β = 90.0° and γ = 90.0°. Its volume is 11.274 Å³ per atom, 0.4% less than in r²SCAN+rVV10. This is the smallest cell with its shortest edges, and all directions below refer to it.

| Atom | Element | x | y | z |
| --- | --- | --- | --- | --- |
| 1 | O | 0.2933 | 0.0827 | 0.5413 |
| 2 | O | 0.2933 | 0.4587 | 0.9173 |
| 3 | O | 0.2933 | 0.4587 | 0.5413 |
| 4 | O | 0.7069 | 0.2564 | 0.1282 |
| 5 | O | 0.7069 | 0.8718 | 0.7436 |
| 6 | O | 0.7069 | 0.8718 | 0.1282 |
| 7 | O | 0.7112 | 0.5760 | 0.7880 |
| 8 | O | 0.7112 | 0.2120 | 0.4240 |
| 9 | O | 0.7112 | 0.2120 | 0.7880 |
| 10 | O | 0.2931 | 0.7436 | 0.8718 |
| 11 | O | 0.2931 | 0.1282 | 0.2564 |
| 12 | O | 0.2931 | 0.1282 | 0.8718 |
| 13 | O | 0.2888 | 0.7880 | 0.5760 |
| 14 | O | 0.2888 | 0.7880 | 0.2120 |
| 15 | O | 0.2888 | 0.4240 | 0.2120 |
| 16 | O | 0.7067 | 0.9173 | 0.4587 |
| 17 | O | 0.7067 | 0.5413 | 0.0827 |
| 18 | O | 0.7067 | 0.5413 | 0.4587 |
| 19 | As | 0.5000 | 0.0000 | 0.6716 |
| 20 | As | 0.5000 | 0.6716 | 0.0000 |
| 21 | As | 0.5000 | 0.3284 | 0.3284 |
| 22 | As | 0.5000 | 0.6716 | 0.6716 |
| 23 | As | 0.5000 | 0.0000 | 0.3284 |
| 24 | As | 0.5000 | 0.3284 | 0.0000 |
| 25 | Er | 0.0058 | 0.3333 | 0.6667 |
| 26 | Er | 0.9942 | 0.6667 | 0.3333 |

## Hops of an O vacancy

Taking out one O ion leaves a cell of charge +2, by the nominal charges, and that was given to the potential. The box was 3×2×2 cells, with 312 sites and a width of 14.4 Å. All energies are differences at one charge. In P-3m1 the cell's 18 O sites are of 3 kinds, with 65 distinct hops of up to 6.5 Å. The shortest, and any others needed to join the sites, were calculated, 16 in all. A longer hop, or a way through another element's sites, can be easier, so the barriers below are upper bounds in that respect.

For each hop both ends were relaxed, and a band of seven images between them was relaxed with its highest image climbing to the saddle, until no nudged force was over 0.03 eV/Å. Each band follows, with the moving ion's fractional coordinates. Energies are measured from the lowest point of all the bands, which is the vacancy's lowest form and can lie between two sites. A band can settle on a ridge or fail to converge, so those that failed, and those within 0.25 eV of the highest crossing, were tried twice more from other starts. The lowest is kept.

Hop 1 takes the ion from the site of atom 17 in cell [0 0 1] to that of atom 2. At the highest image its neighbours are As at 1.71, As at 1.71, O at 2.45, O at 2.45, O at 2.45, O at 2.45 Å. The tries that converged had saddles at 1.601 and 1.131 eV.

| Path (Å) | x | y | z | Energy (eV) |
| --- | --- | --- | --- | --- |
| 0.00 | 0.672 | 0.532 | 1.064 | 0.575 |
| 0.29 | 0.657 | 0.530 | 1.060 | 0.595 |
| 0.57 | 0.626 | 0.525 | 1.050 | 0.694 |
| 0.83 | 0.588 | 0.518 | 1.036 | 0.865 |
| 1.09 | 0.547 | 0.509 | 1.019 | 1.043 |
| 1.36 | 0.502 | 0.500 | 1.001 | 1.131 |
| 1.79 | 0.429 | 0.486 | 0.972 | 0.948 |
| 2.23 | 0.366 | 0.474 | 0.947 | 0.658 |
| 2.67 | 0.328 | 0.468 | 0.937 | 0.577 |

Hop 2 takes the ion from the site of atom 15 in cell [0 0 0] to that of atom 4. At the highest image its neighbours are As at 1.71, As at 1.71, O at 2.35, O at 2.35, O at 2.58, O at 2.58 Å. The tries that converged had saddles at 0.582, 0.581 and 0.584 eV.

| Path (Å) | x | y | z | Energy (eV) |
| --- | --- | --- | --- | --- |
| 0.00 | 0.341 | 0.403 | 0.202 | 0.001 |
| 0.34 | 0.368 | 0.399 | 0.199 | 0.040 |
| 0.66 | 0.412 | 0.390 | 0.195 | 0.176 |
| 0.96 | 0.463 | 0.378 | 0.189 | 0.368 |
| 1.25 | 0.515 | 0.363 | 0.181 | 0.525 |
| 1.53 | 0.563 | 0.343 | 0.171 | 0.581 |
| 1.76 | 0.594 | 0.323 | 0.161 | 0.557 |
| 2.00 | 0.620 | 0.302 | 0.151 | 0.512 |
| 2.23 | 0.635 | 0.285 | 0.142 | 0.492 |

Hop 3 takes the ion from the site of atom 17 in cell [0 0 0] to that of atom 4. At the highest image its neighbours are As at 1.68, As at 2.35, O at 2.39, Er at 2.45, O at 2.47, O at 2.56 Å.

| Path (Å) | x | y | z | Energy (eV) |
| --- | --- | --- | --- | --- |
| 0.00 | 0.701 | 0.533 | 0.079 | 0.001 |
| 0.41 | 0.725 | 0.512 | 0.085 | 0.143 |
| 0.83 | 0.755 | 0.480 | 0.094 | 0.303 |
| 1.26 | 0.774 | 0.441 | 0.105 | 0.474 |
| 1.69 | 0.777 | 0.403 | 0.118 | 0.681 |
| 2.12 | 0.762 | 0.368 | 0.132 | 0.819 |
| 2.46 | 0.742 | 0.340 | 0.140 | 0.715 |
| 2.79 | 0.727 | 0.309 | 0.137 | 0.601 |
| 3.10 | 0.717 | 0.288 | 0.131 | 0.574 |

Hop 4 takes the ion from the site of atom 13 in cell [0 0 0] to that of atom 3. At the highest image its neighbours are As at 1.67, Er at 2.19, O at 2.48, O at 2.51, O at 2.64, O at 2.72 Å. The tries that converged had saddles at 1.240, 1.241 and 1.153 eV.

| Path (Å) | x | y | z | Energy (eV) |
| --- | --- | --- | --- | --- |
| 0.00 | 0.308 | 0.787 | 0.579 | 0.577 |
| 0.48 | 0.284 | 0.759 | 0.571 | 0.816 |
| 0.97 | 0.250 | 0.710 | 0.560 | 1.084 |
| 1.46 | 0.224 | 0.657 | 0.554 | 1.153 |
| 1.86 | 0.210 | 0.613 | 0.551 | 1.113 |
| 2.27 | 0.208 | 0.570 | 0.549 | 0.983 |
| 2.70 | 0.227 | 0.528 | 0.547 | 0.822 |
| 3.14 | 0.261 | 0.494 | 0.540 | 0.604 |
| 3.59 | 0.286 | 0.472 | 0.542 | 0.492 |

Hop 5 takes the ion from the site of atom 9 in cell [0 0 −1] to that of atom 4. At the highest image its neighbours are As at 1.64, O at 2.48, O at 2.59, O at 2.72, O at 2.79, O at 2.81 Å. The tries that converged had saddles at 1.969, 1.969 and 1.971 eV.

| Path (Å) | x | y | z | Energy (eV) |
| --- | --- | --- | --- | --- |
| 0.00 | 0.715 | 0.211 | -0.207 | 0.000 |
| 0.44 | 0.731 | 0.213 | -0.185 | 0.121 |
| 0.87 | 0.764 | 0.222 | -0.145 | 0.614 |
| 1.30 | 0.786 | 0.229 | -0.097 | 1.266 |
| 1.74 | 0.789 | 0.232 | -0.047 | 1.790 |
| 2.18 | 0.779 | 0.237 | 0.004 | 1.969 |
| 2.71 | 0.748 | 0.248 | 0.063 | 1.640 |
| 3.23 | 0.708 | 0.260 | 0.115 | 0.677 |
| 3.77 | 0.692 | 0.263 | 0.136 | 0.491 |

Hop 6 takes the ion from the site of atom 18 in cell [0 0 0] to that of atom 13. At the highest image its neighbours are As at 1.70, O at 2.38, O at 2.41, O at 2.57, O at 2.61, As at 2.62 Å. The tries that converged had saddles at 2.114, 2.115 and 2.114 eV.

| Path (Å) | x | y | z | Energy (eV) |
| --- | --- | --- | --- | --- |
| 0.00 | 0.710 | 0.539 | 0.461 | 0.491 |
| 0.51 | 0.671 | 0.556 | 0.455 | 0.627 |
| 1.03 | 0.618 | 0.586 | 0.451 | 1.152 |
| 1.53 | 0.562 | 0.625 | 0.456 | 1.806 |
| 2.04 | 0.493 | 0.664 | 0.469 | 2.114 |
| 2.54 | 0.421 | 0.704 | 0.495 | 1.831 |
| 3.05 | 0.366 | 0.746 | 0.530 | 1.232 |
| 3.54 | 0.318 | 0.778 | 0.562 | 0.723 |
| 4.04 | 0.281 | 0.790 | 0.579 | 0.574 |

Hop 7 takes the ion from the site of atom 12 in cell [0 0 −1] to that of atom 4. At the highest image its neighbours are As at 1.64, O at 2.41, O at 2.41, As at 2.54, As at 2.54, O at 2.59 Å. The tries that converged had saddles at 1.656, 1.657 and 1.657 eV.

| Path (Å) | x | y | z | Energy (eV) |
| --- | --- | --- | --- | --- |
| 0.00 | 0.290 | 0.125 | -0.122 | 0.514 |
| 0.80 | 0.346 | 0.117 | -0.105 | 0.816 |
| 1.60 | 0.411 | 0.117 | -0.076 | 0.602 |
| 2.39 | 0.500 | 0.144 | 0.000 | 1.656 |
| 3.05 | 0.571 | 0.183 | 0.064 | 0.825 |
| 3.73 | 0.659 | 0.228 | 0.109 | 0.080 |
| 4.42 | 0.689 | 0.246 | 0.121 | 0.030 |
| 5.11 | 0.700 | 0.257 | 0.136 | 0.511 |
| 5.80 | 0.708 | 0.260 | 0.141 | 0.511 |

Hop 8 takes the ion from the site of atom 15 in cell [0 0 0] to that of atom 14. At the highest image its neighbours are As at 2.04, As at 2.04, Er at 2.23, O at 2.32, O at 2.38, O at 2.77 Å. The tries that converged had saddles at 2.653, 2.654 and 2.651 eV.

| Path (Å) | x | y | z | Energy (eV) |
| --- | --- | --- | --- | --- |
| 0.00 | 0.293 | 0.428 | 0.213 | 0.491 |
| 0.60 | 0.310 | 0.445 | 0.211 | 0.646 |
| 1.22 | 0.311 | 0.485 | 0.194 | 1.362 |
| 1.85 | 0.319 | 0.529 | 0.173 | 2.116 |
| 2.48 | 0.334 | 0.579 | 0.157 | 2.651 |
| 3.09 | 0.320 | 0.641 | 0.172 | 2.158 |
| 3.70 | 0.310 | 0.705 | 0.192 | 1.414 |
| 4.33 | 0.311 | 0.763 | 0.210 | 0.681 |
| 4.97 | 0.293 | 0.785 | 0.213 | 0.491 |

Hop 9 takes the ion from the site of atom 15 in cell [1 0 0] to that of atom 4. At the highest image its neighbours are Er at 2.19, As at 2.26, O at 2.38, As at 2.40, O at 2.63, O at 2.77 Å.

| Path (Å) | x | y | z | Energy (eV) |
| --- | --- | --- | --- | --- |
| 0.00 | 1.276 | 0.422 | 0.211 | 0.000 |
| 0.62 | 1.243 | 0.413 | 0.208 | 0.207 |
| 1.24 | 1.180 | 0.403 | 0.224 | 1.069 |
| 1.85 | 1.098 | 0.385 | 0.237 | 2.258 |
| 2.48 | 0.997 | 0.370 | 0.230 | 3.703 |
| 3.15 | 0.892 | 0.347 | 0.207 | 2.590 |
| 3.82 | 0.810 | 0.321 | 0.167 | 1.403 |
| 4.48 | 0.755 | 0.286 | 0.142 | 0.668 |
| 5.13 | 0.718 | 0.259 | 0.130 | 0.491 |

Hop 10 takes the ion from the site of atom 16 in cell [−1 −1 0] to that of atom 1. At the highest image its neighbours are Er at 2.11, Er at 2.11, O at 2.69, O at 2.69, O at 2.71, O at 2.71 Å. The tries that converged had saddles at 2.610, 2.610 and 2.610 eV.

| Path (Å) | x | y | z | Energy (eV) |
| --- | --- | --- | --- | --- |
| 0.00 | -0.276 | -0.078 | 0.461 | 0.573 |
| 0.52 | -0.246 | -0.055 | 0.472 | 0.731 |
| 1.05 | -0.176 | -0.026 | 0.487 | 1.550 |
| 1.59 | -0.087 | -0.011 | 0.494 | 2.430 |
| 2.13 | 0.004 | 0.001 | 0.500 | 2.610 |
| 2.64 | 0.090 | 0.012 | 0.506 | 2.408 |
| 3.15 | 0.175 | 0.026 | 0.513 | 1.557 |
| 3.68 | 0.244 | 0.055 | 0.527 | 0.742 |
| 4.21 | 0.276 | 0.079 | 0.539 | 0.574 |

Hop 11 takes the ion from the site of atom 18 in cell [0 0 0] to that of atom 16. At the highest image its neighbours are As at 2.07, As at 2.07, Er at 2.18, O at 2.35, O at 2.38, O at 2.95 Å.

| Path (Å) | x | y | z | Energy (eV) |
| --- | --- | --- | --- | --- |
| 0.00 | 0.709 | 0.537 | 0.458 | 1.240 |
| 1.17 | 0.707 | 0.552 | 0.464 | 1.258 |
| 2.37 | 0.702 | 0.546 | 0.455 | 0.576 |
| 3.58 | 0.688 | 0.618 | 0.476 | 1.615 |
| 4.80 | 0.673 | 0.754 | 0.508 | 3.321 |
| 5.46 | 0.686 | 0.813 | 0.496 | 2.529 |
| 6.12 | 0.692 | 0.863 | 0.476 | 1.542 |
| 6.78 | 0.692 | 0.899 | 0.460 | 0.736 |
| 7.44 | 0.704 | 0.913 | 0.453 | 0.574 |

Hop 13 takes the ion from the site of atom 18 in cell [−1 0 0] to that of atom 13. At the highest image its neighbours are Er at 2.16, O at 2.28, O at 2.44, As at 2.73, O at 2.79, O at 2.85 Å.

| Path (Å) | x | y | z | Energy (eV) |
| --- | --- | --- | --- | --- |
| 0.00 | -0.289 | 0.543 | 0.455 | 0.494 |
| 0.46 | -0.268 | 0.550 | 0.463 | 0.619 |
| 0.92 | -0.205 | 0.570 | 0.480 | 1.735 |
| 1.38 | -0.133 | 0.597 | 0.495 | 3.739 |
| 1.84 | -0.072 | 0.626 | 0.516 | 5.310 |
| 2.57 | 0.051 | 0.664 | 0.543 | 5.056 |
| 3.29 | 0.151 | 0.703 | 0.554 | 2.850 |
| 4.00 | 0.232 | 0.760 | 0.566 | 1.756 |
| 4.72 | 0.282 | 0.789 | 0.575 | 1.241 |

Hop 14 takes the ion from the site of atom 11 in cell [1 1 0] to that of atom 6. At the highest image its neighbours are O at 2.19, Er at 2.42, O at 2.49, O at 2.54, As at 2.57, O at 2.57 Å.

| Path (Å) | x | y | z | Energy (eV) |
| --- | --- | --- | --- | --- |
| 0.00 | 1.288 | 1.129 | 0.258 | 0.513 |
| 0.59 | 1.255 | 1.114 | 0.261 | 0.759 |
| 1.17 | 1.198 | 1.063 | 0.251 | 2.531 |
| 1.76 | 1.149 | 1.004 | 0.236 | 4.206 |
| 2.35 | 1.084 | 0.959 | 0.243 | 5.214 |
| 2.94 | 0.996 | 0.926 | 0.240 | 6.095 |
| 3.72 | 0.870 | 0.899 | 0.211 | 3.544 |
| 4.48 | 0.760 | 0.871 | 0.160 | 0.458 |
| 5.26 | 0.712 | 0.872 | 0.128 | 0.000 |

A hop's forward barrier is its saddle less its start, and its backward one the saddle less its end. The last column is the furthest that any other atom ends from where it began, which is large when the hop rearranges its surroundings.

| Hop | Length (Å) | Start (eV) | Saddle (eV) | End (eV) | Forward (eV) | Back (eV) | Steps | Others move (Å) |
| --- | --- | --- | --- | --- | --- | --- | --- | --- |
| 1 | 2.35 | 0.575 | 1.131 | 0.577 | 0.556 | 0.554 | 87 | 0.37 |
| 2 | 2.38 | 0.001 | 0.581 | 0.492 | 0.581 | 0.089 | 74 | 0.27 |
| 3 | 2.58 | 0.001 | 0.819 | 0.574 | 0.818 | 0.245 | 72 | 0.38 |
| 4 | 2.61 | 0.577 | 1.153 | 0.492 | 0.576 | 0.661 | 82 | 0.55 |
| 5 | 2.66 | 0.000 | 1.969 | 0.491 | 1.969 | 1.478 | 79 | 0.44 |
| 6 | 2.71 | 0.491 | 2.114 | 0.574 | 1.623 | 1.540 | 70 | 0.46 |
| 7 | 2.74 | 0.514 | 1.656 | 0.511 | 1.142 | 1.145 | 257 | 0.34 |
| 8 | 3.03 | 0.491 | 2.651 | 0.491 | 2.160 | 2.160 | 73 | 0.43 |
| 9 | 3.09 | 0.000 | 3.703 | 0.491 | 3.703 | 3.212 | 140 | 0.37 |
| 10 | 3.11 | 0.573 | 2.610 | 0.574 | 2.037 | 2.036 | 57 | 0.30 |
| 11 | 3.13 | 1.240 | 3.321 | 0.574 | 2.081 | 2.748 | 233 | 0.35 |
| 12 | 3.20 | did not converge |  |  |  |  |  |  |
| 13 | 3.36 | 0.494 | 5.310 | 1.241 | 4.816 | 4.069 | 169 | 0.41 |
| 14 | 3.41 | 0.513 | 6.095 | 0.000 | 5.582 | 6.095 | 359 | 0.34 |
| 15 | 3.60 | did not converge |  |  |  |  |  |  |
| 16 | 3.69 | did not converge |  |  |  |  |  |  |

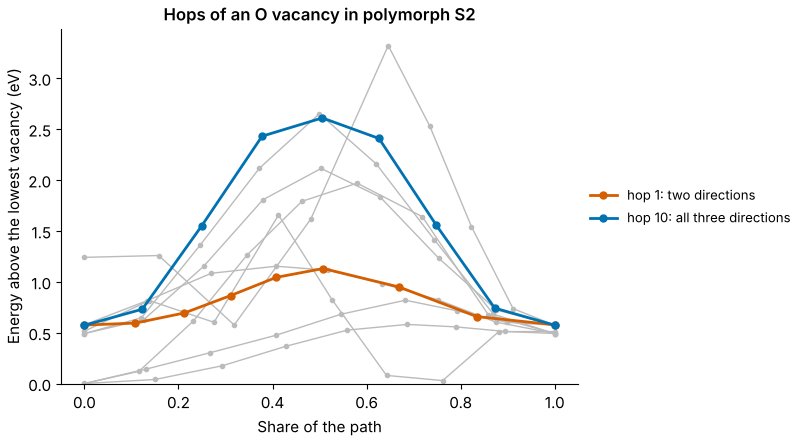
The energy along the ten lowest hops of an O vacancy in polymorph S2, with a point for each image of the band. The coloured ones are those that first open a way across the crystal.

The ends also give a vacancy's energy on each kind of site. Where the lowest and highest differ, the vacancy can relax in more than one way.

| Atoms | Lowest end (eV) | Highest end (eV) |
| --- | --- | --- |
| 4, 5, 6, 10, 11 and 12 | 0.000 | 0.514 |
| 7, 8, 9, 13, 14 and 15 | 0.491 | 0.494 |
| 1, 2, 3, 16, 17 and 18 | 0.573 | 1.241 |

An easy hop may only rattle a vacancy between two sites. So the hops and their copies under the symmetry were added in order of their saddles, until they joined a site to its own image in another cell. That saddle, measured from the lowest vacancy, is the barrier to crossing the crystal.

| Crosses | Barrier (eV) | Set by hop |
| --- | --- | --- |
| within the (1 0 0) planes | 1.131 | 1 |
| in all three directions | 2.610 | 10 |

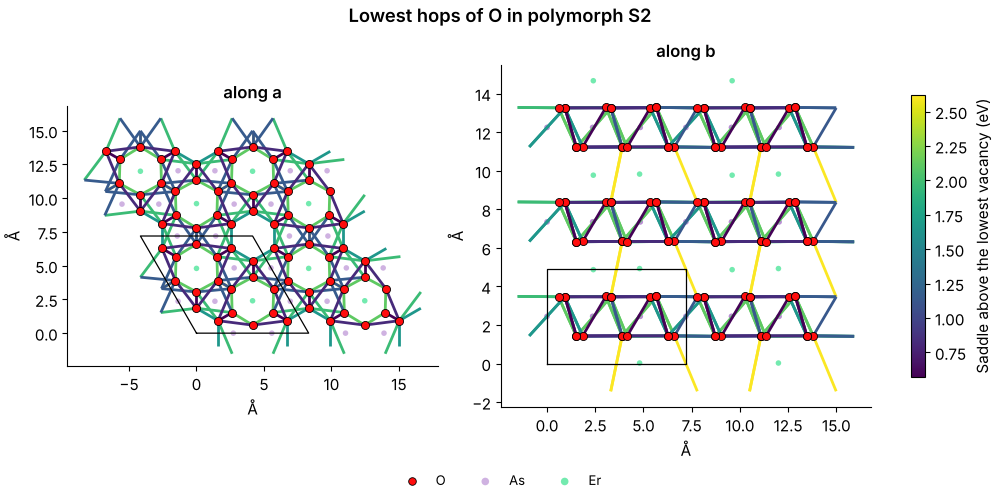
The O sites of polymorph S2 (outlined) and the hops between them whose saddles lie at most 2.61 eV above the lowest vacancy, drawn as straight lines and coloured by that height. They cross the crystal in all three directions. The black outline is the smallest cell (a, b, c = 4.90, 8.31, 8.31 Å; α, β, γ = 120°, 90°, 90°), whose axes needn't be the conventional cell's. Hops that overlap in projection may lie at different depths.

A vacancy's strain and charge reach its images, so the limiting hops were found again in 4×3×3 cells (936 sites, 19.6 Å wide). The largest of the changes in a hop's forward barrier, its backward barrier and its saddle's height above the band's lowest point is taken as the error, or 0.01 eV if it's less.

| Hop | The band's energies in the larger box (eV) | Forward and back there (eV) | In the first box (eV) |
| --- | --- | --- | --- |
| 1 | 0.000, 0.174, 0.455, 0.250, 0.487, 0.775, 0.313, 0.486, 0.000 | 0.775, 0.775 | 0.556, 0.554 |
| 10 | 0.000, 0.151, 0.817, 1.932, 3.444, 1.249, 0.197, 0.084, 0.458 | 3.444, 2.986 | 2.037, 2.036 |

In hop 10 the difference between the ends, or the band's dip below its start, changes by over 0.1 eV, so the vacancy relaxed differently in the larger box.

An O vacancy crosses the crystal within the (1 0 0) planes over 1.13 ± 0.22 eV and in all three directions over 2.61 ± 1.41 eV. The error is the change in the limiting hop's own barrier in a larger box,
  though a way in more directions may need an earlier row's hop too, and share its error. It leaves out any change in that hop's height above the lowest vacancy, and the potential's own error. Of the 16 bands, 3 did not converge and are left out, so an easier way may exist.

With no vacancies put in, no diffusion of O through the framework was resolved in 40 ps at up to 1475 K.

## Hops of an Er vacancy

Taking out one Er ion leaves a cell of charge -3, by the nominal charges, and that was given to the potential. The box was 3×2×2 cells, with 312 sites and a width of 14.4 Å. All energies are differences at one charge. In P-3m1 the cell's 2 Er sites are of 1 kind, with 2 distinct hops of up to 6.5 Å. All were calculated. A longer hop, or a way through another element's sites, can be easier, so the barriers below are upper bounds in that respect.

For each hop both ends were relaxed, and a band of seven images between them was relaxed with its highest image climbing to the saddle, until no nudged force was over 0.03 eV/Å. Each band follows, with the moving ion's fractional coordinates. Energies are measured from the lowest point of all the bands, which is the vacancy's lowest form and can lie between two sites. A band can settle on a ridge or fail to converge, so those that failed, and those within 0.25 eV of the highest crossing, were tried twice more from other starts. The lowest is kept.

Hop 1 takes the ion from the site of atom 26 in cell [−1 0 1] to that of atom 25. At the highest image its neighbours are O at 2.08, O at 2.10, O at 2.17, O at 2.36, O at 2.58, O at 2.69 Å. The tries that converged had saddles at 2.696, 2.696 and 2.696 eV.

| Path (Å) | x | y | z | Energy (eV) |
| --- | --- | --- | --- | --- |
| 0.00 | -0.006 | 0.660 | 1.319 | 0.001 |
| 1.01 | -0.001 | 0.611 | 1.267 | 0.506 |
| 2.05 | 0.013 | 0.522 | 1.150 | 2.358 |
| 3.09 | 0.001 | 0.401 | 1.038 | 2.467 |
| 4.13 | 0.000 | 0.354 | 0.993 | 2.275 |
| 5.16 | -0.006 | 0.377 | 0.909 | 2.696 |
| 6.04 | -0.008 | 0.362 | 0.806 | 1.729 |
| 6.91 | 0.004 | 0.341 | 0.716 | 0.299 |
| 7.77 | 0.006 | 0.340 | 0.680 | 0.000 |

Hop 2 takes the ion from the site of atom 25 in cell [−1 0 0] to that of atom 25. At the highest image its neighbours are O at 2.14, O at 2.14, O at 2.14, O at 2.20, O at 2.20, O at 2.20 Å. The tries that converged had saddles at 4.982, 4.982 and 4.982 eV.

| Path (Å) | x | y | z | Energy (eV) |
| --- | --- | --- | --- | --- |
| 0.00 | -0.986 | 0.334 | 0.667 | 0.000 |
| 0.75 | -0.885 | 0.333 | 0.667 | 1.175 |
| 1.49 | -0.743 | 0.333 | 0.667 | 3.018 |
| 2.23 | -0.609 | 0.333 | 0.667 | 4.251 |
| 2.98 | -0.482 | 0.333 | 0.667 | 4.982 |
| 3.69 | -0.362 | 0.333 | 0.667 | 4.389 |
| 4.41 | -0.221 | 0.333 | 0.667 | 3.347 |
| 5.13 | -0.088 | 0.333 | 0.667 | 1.035 |
| 5.85 | -0.004 | 0.333 | 0.667 | 0.001 |

A hop's forward barrier is its saddle less its start, and its backward one the saddle less its end. The last column is the furthest that any other atom ends from where it began, which is large when the hop rearranges its surroundings.

| Hop | Length (Å) | Start (eV) | Saddle (eV) | End (eV) | Forward (eV) | Back (eV) | Steps | Others move (Å) |
| --- | --- | --- | --- | --- | --- | --- | --- | --- |
| 1 | 4.80 | 0.001 | 2.696 | 0.000 | 2.695 | 2.696 | 157 | 0.15 |
| 2 | 4.90 | 0.000 | 4.982 | 0.001 | 4.982 | 4.981 | 75 | 0.11 |

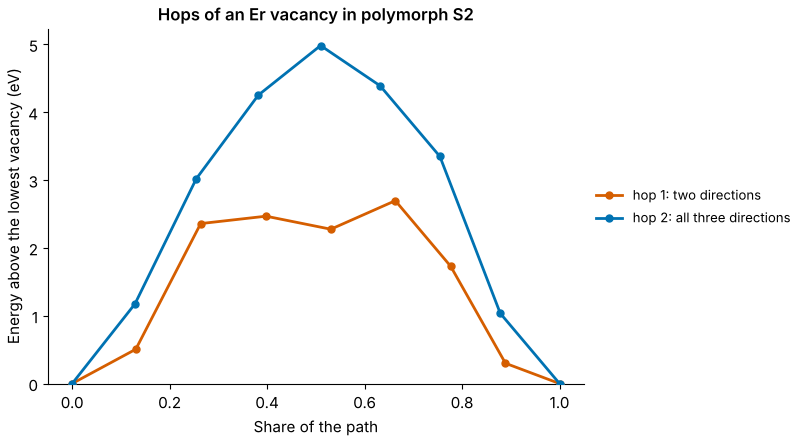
The energy along 2 hops of an Er vacancy in polymorph S2, with a point for each image of the band. The coloured ones are those that first open a way across the crystal.

The ends also give a vacancy's energy on each kind of site. Where the lowest and highest differ, the vacancy can relax in more than one way.

| Atoms | Lowest end (eV) | Highest end (eV) |
| --- | --- | --- |
| 25 and 26 | 0.000 | 0.001 |

An easy hop may only rattle a vacancy between two sites. So the hops and their copies under the symmetry were added in order of their saddles, until they joined a site to its own image in another cell. That saddle, measured from the lowest vacancy, is the barrier to crossing the crystal.

| Crosses | Barrier (eV) | Set by hop |
| --- | --- | --- |
| within the (1 0 0) planes | 2.696 | 1 |
| in all three directions | 4.982 | 2 |

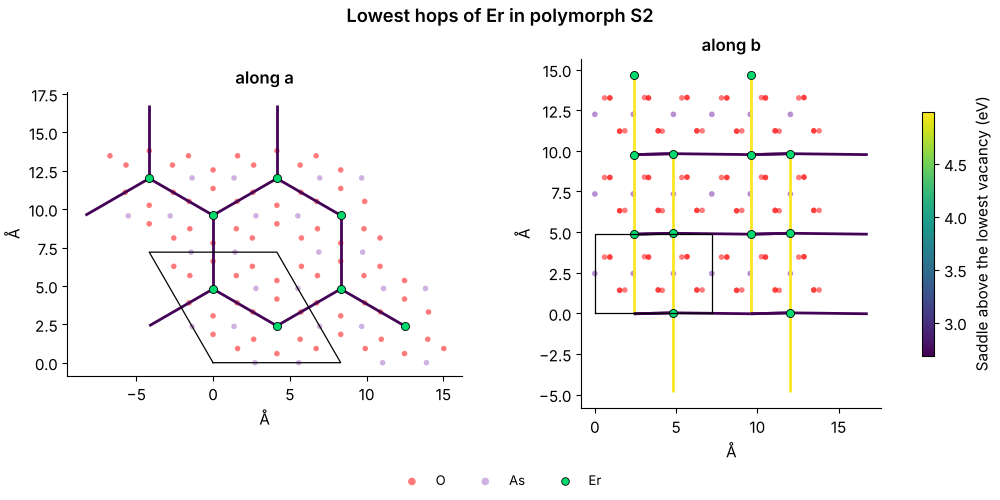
The Er sites of polymorph S2 (outlined) and the hops between them whose saddles lie at most 4.98 eV above the lowest vacancy, drawn as straight lines and coloured by that height. They cross the crystal in all three directions. The black outline is the smallest cell (a, b, c = 4.90, 8.31, 8.31 Å; α, β, γ = 120°, 90°, 90°), whose axes needn't be the conventional cell's. Hops that overlap in projection may lie at different depths.

A vacancy's strain and charge reach its images, so the limiting hops were found again in 4×3×3 cells (936 sites, 19.6 Å wide). The largest of the changes in a hop's forward barrier, its backward barrier and its saddle's height above the band's lowest point is taken as the error, or 0.01 eV if it's less.

| Hop | The band's energies in the larger box (eV) | Forward and back there (eV) | In the first box (eV) |
| --- | --- | --- | --- |
| 1 | 0.000, 0.282, 1.734, 2.842, 2.330, 2.521, 2.486, 0.481, 0.004 | 2.842, 2.838 | 2.695, 2.696 |
| 2 | 0.000, 1.120, 3.211, 4.401, 5.083, 4.494, 3.432, 0.996, -0.001 | 5.083, 5.083 | 4.982, 4.981 |

An Er vacancy crosses the crystal within the (1 0 0) planes over 2.70 ± 0.15 eV and in all three directions over 4.98 ± 0.10 eV. The error is the change in the limiting hop's own barrier in a larger box,
  though a way in more directions may need an earlier row's hop too, and share its error. It leaves out any change in that hop's height above the lowest vacancy, and the potential's own error.

With no vacancies put in, no diffusion of Er through the framework was resolved in 40 ps at up to 1475 K.

No run with vacancies was made.

In the bands of O the potential warned, for 7% of the configurations, that its answers are less reliable.


